# The search for the structures of CrGaPRu3O9

The nominal charges in CrGaPRu3O9 are Cr +3, Ga +3, P +3, Ru +3 and O -2. A search relaxed 39259 starts, in cells of up to 60 atoms, and found 4330 distinct states, numbered from the lowest. These energies come from a learned interatomic potential, not from DFT, and are for static structures at zero pressure. They are in meV per atom above the lowest state. A structure is given by its space group, its conventional cell in Å and degrees, and one atom of each site, with its Wyckoff position and fractional coordinates. Wave vectors and meshes refer to the primitive cell that was calculated, which isn't always the one printed. An atom's neighbours are those within 1.2 times the distance of its nearest, with each distance scaled by the two atoms' covalent radii, and any within the sum of those radii.

## The course of the search

Of the states, 20 lie within 5 meV/atom of the lowest, 94 within 10, 589 within 25, 1380 within 50 and 2371 within 100. After the first search, 3 more lineages each began from starts of their own, and then all were merged. Before the merger the first search ended at +4.1 meV/atom, and the others at +5.1, +19.9 and 0.0. No start reached the lowest state directly: it came from changing or reordering another, so a lower state may well exist. Within 50 meV/atom of it, starts reached 1373 states, 1024 of them only once and 86 twice. By the Chao1 estimate about 6020 more in that range were missed.

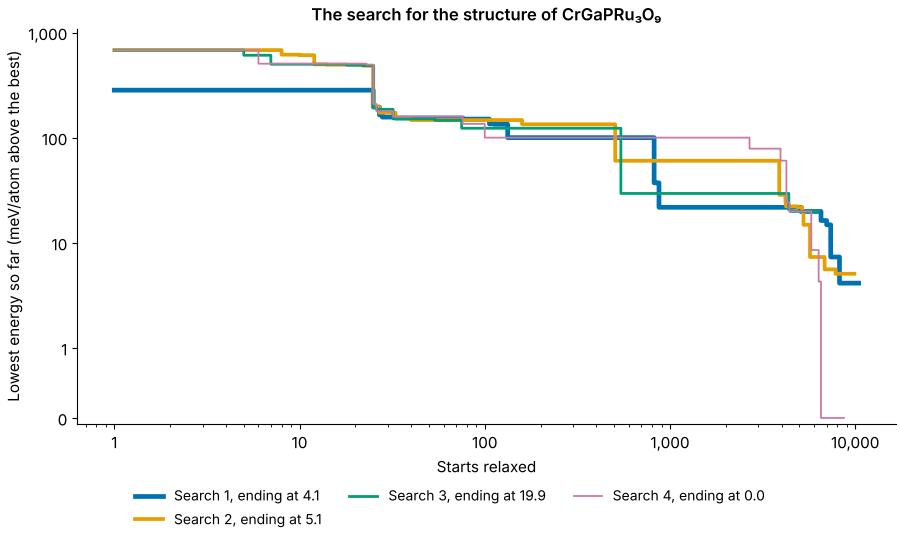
The lowest energy against the number of starts in 4 independent searches, which ended at 4.1, 5.1, 19.9 and 0.0 meV/atom above the lowest state. They were then merged, and 3,960 more starts, not shown, found nothing lower. The energy axis is linear up to 1 meV/atom and logarithmic above.

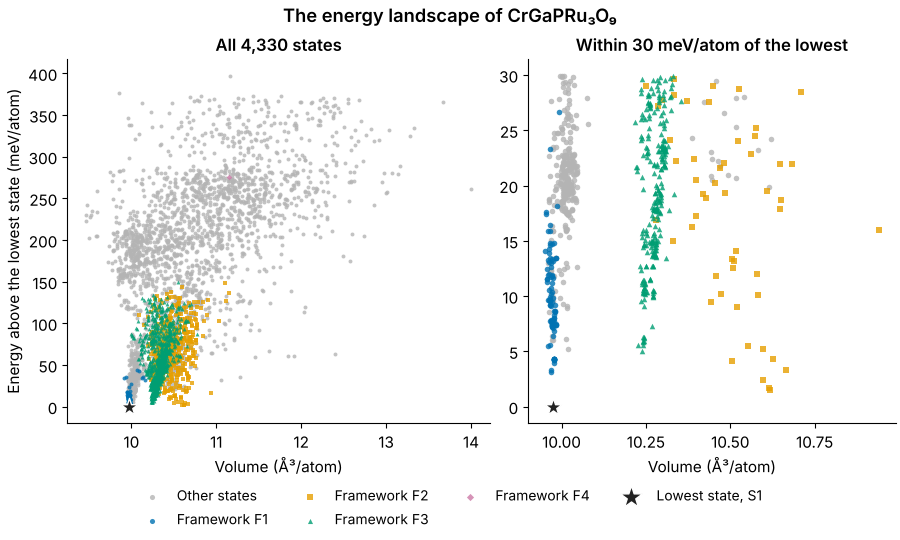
The energy and volume of the 4,330 states that the search relaxed fully, of which 702 lie within 30 meV/atom of the lowest. The lowest, S1, has space group P-1 and 9.98 Å³/atom. Only the lower starts were followed to the end, so high states are under-counted. A framework's colour marks any state that loosely matches its geometry, in a cell of any size.

## The low-lying structures

S1, with 30 atoms in the cell that was calculated:
P-1; a 5.731, b 6.973, c 8.727, α 69.0, β 80.1, γ 66.9
Cr 2i 0.761 0.498 0.494
Ga 2i 0.252 0.004 0.492
P 2i 0.499 0.567 0.163
Ru 2i 0.053 0.005 0.176
Ru 2i 0.383 0.012 0.824
Ru 2i 0.852 0.497 0.861
O 2i 0.524 0.522 0.347
O 2i 0.043 0.508 0.355
O 2i 0.605 0.830 0.430
O 2i 0.721 0.162 0.265
O 2i 0.255 0.158 0.240
O 2i 0.095 0.836 0.433
O 2i 0.777 0.513 0.090
O 2i 0.961 0.828 0.077
O 2i 0.586 0.158 0.910
Cr has 6 O at 1.85–2.03 Å; Ga has 6 O at 1.96–2.07 Å; P has 3 O at 1.54–1.67 Å; Ru has 5 or 6 O at 1.88–2.21 Å; P–Ru contacts of 2.28 Å; Ru–Ru contacts of 2.55 Å.
Volume 9.98 Å³/atom. Energy 0.0 meV/atom.
By those neighbours, the Cr polyhedra share edges with one another and form chains; the Ga polyhedra share edges with one another and form chains; no two P share an anion; the Ru polyhedra share corners and edges with one another and form sheets. All the bonds between cations and anions together form a three-dimensional network.

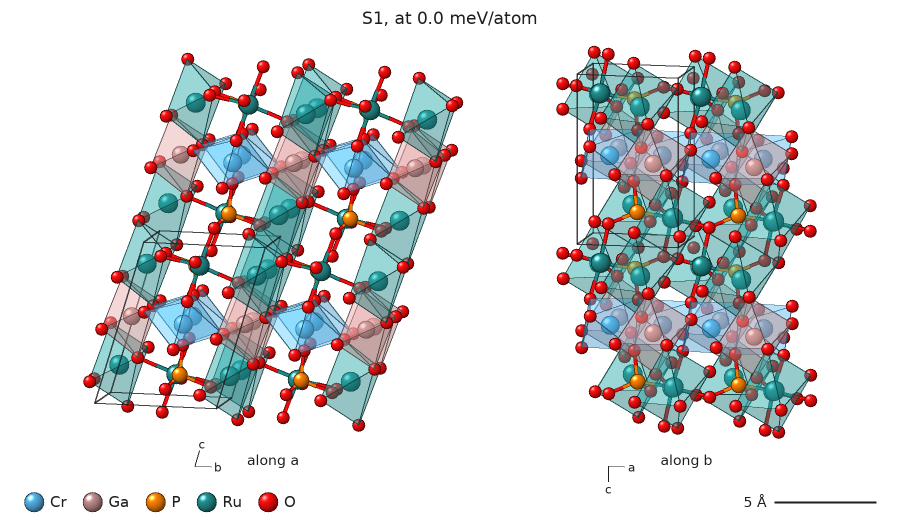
S1, at 0.0 meV/atom, seen along a (left) and along b (right), with its conventional cell outlined. Polyhedra are drawn round Cr, Ga and Ru where four to nine neighbours enclose it.

S2, with 60 atoms in the cell that was calculated:
P1; a 8.570, b 8.947, c 9.098, α 93.0, β 100.1, γ 110.8
Cr 0.063 0.259 0.780
Cr 0.062 0.755 0.290
Cr 0.022 0.637 0.648
Cr 0.350 0.647 0.526
Ga 0.057 0.006 0.507
Ga 0.976 0.142 0.117
Ga 0.375 0.163 0.031
Ga 0.056 0.519 0.996
P 0.376 0.946 0.750
P 0.953 0.389 0.355
P 0.377 0.442 0.240
P 0.944 0.893 0.860
Ru 0.654 0.285 0.566
Ru 0.396 0.033 0.418
Ru 0.691 0.513 0.088
Ru 0.694 0.262 0.844
Ru 0.654 0.543 0.793
Ru 0.393 0.286 0.668
Ru 0.649 0.779 0.066
Ru 0.394 0.538 0.913
Ru 0.682 0.007 0.586
Ru 0.689 0.755 0.349
Ru 0.651 0.037 0.306
Ru 0.391 0.785 0.170
O 0.827 0.496 0.931
O 0.834 0.236 0.690
O 0.757 0.795 0.871
O 0.317 0.038 0.621
O 0.289 0.770 0.681
O 0.303 0.288 0.870
O 0.071 0.498 0.499
O 0.936 0.505 0.237
O 0.977 0.285 0.976
O 0.601 0.279 0.027
O 0.780 0.522 0.630
O 0.573 0.010 0.771
O 0.437 0.271 0.457
O 0.424 0.525 0.693
O 0.319 0.990 0.886
O 0.142 0.989 0.333
O 0.137 0.219 0.598
O 0.023 0.270 0.298
O 0.826 0.985 0.438
O 0.834 0.739 0.196
O 0.772 0.293 0.380
O 0.314 0.537 0.116
O 0.295 0.266 0.170
O 0.300 0.781 0.373
O 0.046 0.997 0.011
O 0.942 0.010 0.742
O 0.983 0.772 0.493
O 0.583 0.771 0.526
O 0.753 0.019 0.125
O 0.574 0.508 0.267
O 0.435 0.774 0.959
O 0.425 0.026 0.197
O 0.323 0.481 0.378
O 0.130 0.501 0.814
O 0.137 0.722 0.102
O 0.020 0.775 0.813
Cr has 6 O at 1.87–2.27 Å; Ga has 4 or 5 O at 1.84–2.20 Å (uncounted ones from 2.23); P has 4 O at 1.48–1.59 Å; Ru has 4 or 5 O at 1.90–2.32 Å (uncounted ones from 2.41); Ru–Ru contacts of 2.53–2.74 Å.
Volume 10.62 Å³/atom. Energy +1.5 meV/atom.
By those neighbours, the Cr polyhedra share corners and edges with one another and form isolated groups; the Ga polyhedra share corners with one another and form isolated groups; no two P share an anion; the Ru polyhedra share corners and edges with one another and form chains. All the bonds between cations and anions together form a three-dimensional network.

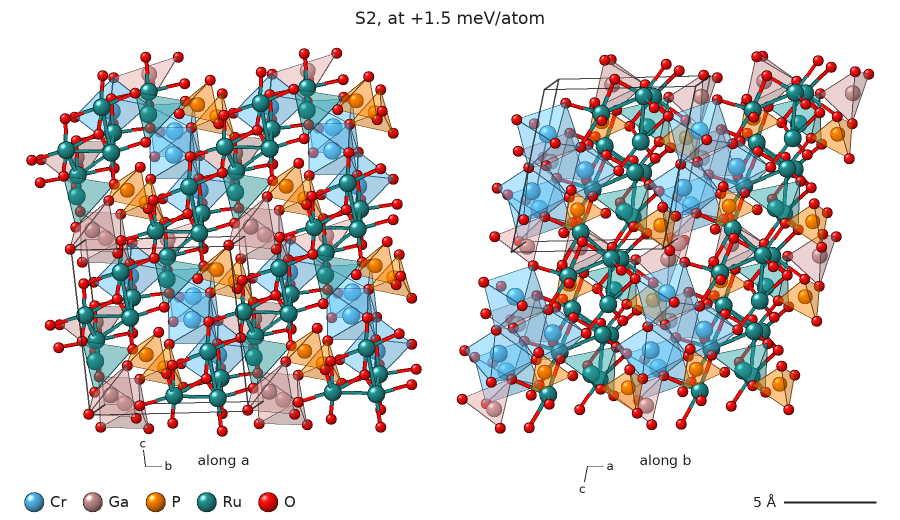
S2, at +1.5 meV/atom, seen along a (left) and along b (right), with its conventional cell outlined. Polyhedra are drawn round Cr, Ga, P and Ru where four to nine neighbours enclose it.

S3, with 60 atoms in the cell that was calculated:
P1; a 8.434, b 8.945, c 9.096, α 93.0, β 109.4, γ 98.2
Cr 0.938 0.219 0.741
Cr 0.979 0.617 0.627
Cr 0.937 0.712 0.247
Cr 0.649 0.462 0.341
Ga 0.946 0.481 0.962
Ga 0.628 0.965 0.835
Ga 0.943 0.968 0.466
Ga 0.024 0.143 0.120
P 0.621 0.244 0.041
P 0.060 0.912 0.880
P 0.626 0.747 0.555
P 0.044 0.401 0.368
Ru 0.347 0.451 0.728
Ru 0.608 0.581 0.963
Ru 0.306 0.900 0.492
Ru 0.311 0.159 0.730
Ru 0.350 0.204 0.468
Ru 0.606 0.331 0.706
Ru 0.352 0.942 0.234
Ru 0.609 0.079 0.464
Ru 0.312 0.407 0.991
Ru 0.318 0.655 0.239
Ru 0.347 0.705 0.960
Ru 0.605 0.825 0.211
O 0.172 0.065 0.508
O 0.166 0.313 0.765
O 0.248 0.132 0.237
O 0.685 0.371 0.947
O 0.674 0.310 0.205
O 0.698 0.127 0.711
O 0.926 0.451 0.454
O 0.021 0.772 0.491
O 0.066 0.034 0.766
O 0.401 0.968 0.720
O 0.225 0.398 0.482
O 0.424 0.215 0.966
O 0.563 0.549 0.729
O 0.577 0.303 0.472
O 0.703 0.109 0.013
O 0.862 0.644 0.022
O 0.870 0.427 0.742
O 0.984 0.758 0.792
O 0.177 0.570 0.015
O 0.167 0.807 0.268
O 0.221 0.623 0.732
O 0.686 0.869 0.455
O 0.685 0.821 0.718
O 0.699 0.621 0.211
O 0.956 0.965 0.978
O 0.021 0.285 0.979
O 0.056 0.522 0.255
O 0.416 0.470 0.221
O 0.246 0.905 0.986
O 0.430 0.711 0.479
O 0.567 0.041 0.232
O 0.577 0.805 0.974
O 0.714 0.615 0.527
O 0.865 0.139 0.522
O 0.860 0.907 0.250
O 0.974 0.245 0.278
Cr has 5 or 6 O at 1.87–2.24 Å (uncounted ones from 2.28); Ga has 4 or 5 O at 1.84–2.19 Å (uncounted ones from 2.24); P has 4 O at 1.48–1.59 Å; Ru has 4 or 5 O at 1.91–2.33 Å (uncounted ones from 2.40); Ru–Ru contacts of 2.54–2.77 Å.
Volume 10.62 Å³/atom. Energy +1.7 meV/atom.
By those neighbours, the Cr polyhedra share corners and edges with one another and form isolated groups; the Ga polyhedra share corners with one another and form isolated groups; no two P share an anion; the Ru polyhedra share corners and edges with one another and form chains. All the bonds between cations and anions together form a three-dimensional network.

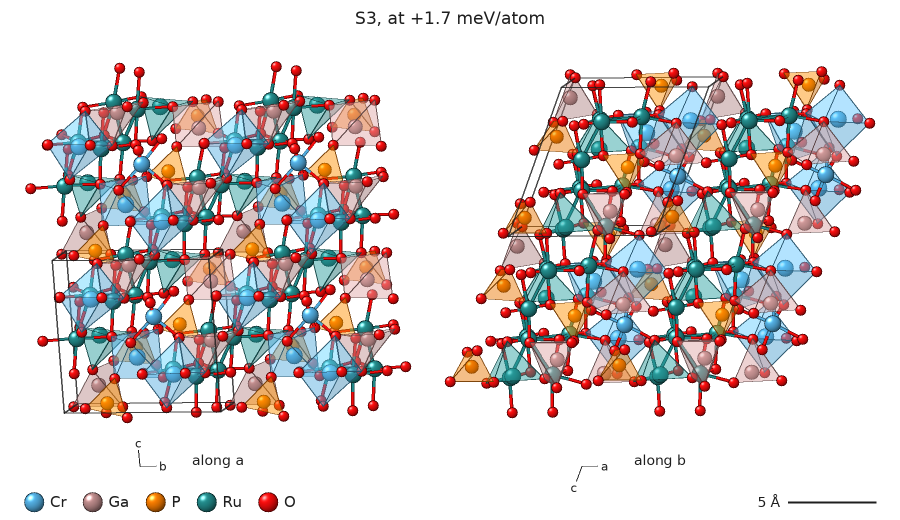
S3, at +1.7 meV/atom, seen along a (left) and along b (right), with its conventional cell outlined. Polyhedra are drawn round Cr, Ga, P and Ru where four to nine neighbours enclose it.

S4, with 60 atoms in the cell that was calculated:
P1; a 8.425, b 8.945, c 9.095, α 92.8, β 109.6, γ 98.2
Cr 0.936 0.212 0.749
Cr 0.939 0.719 0.240
Cr 0.653 0.466 0.345
Cr 0.980 0.115 0.126
Ga 0.944 0.467 0.967
Ga 0.626 0.961 0.832
Ga 0.015 0.642 0.619
Ga 0.943 0.981 0.461
P 0.623 0.242 0.047
P 0.053 0.903 0.872
P 0.626 0.749 0.549
P 0.050 0.410 0.376
Ru 0.350 0.443 0.733
Ru 0.610 0.579 0.963
Ru 0.307 0.906 0.487
Ru 0.309 0.156 0.734
Ru 0.346 0.208 0.458
Ru 0.603 0.327 0.709
Ru 0.348 0.950 0.229
Ru 0.606 0.081 0.463
Ru 0.312 0.400 0.996
Ru 0.319 0.657 0.235
Ru 0.350 0.700 0.968
Ru 0.607 0.829 0.208
O 0.172 0.072 0.509
O 0.165 0.309 0.772
O 0.222 0.124 0.231
O 0.684 0.368 0.951
O 0.679 0.312 0.210
O 0.694 0.122 0.711
O 0.938 0.465 0.468
O 0.023 0.786 0.479
O 0.062 0.025 0.758
O 0.398 0.967 0.717
O 0.234 0.405 0.487
O 0.426 0.207 0.973
O 0.564 0.544 0.731
O 0.577 0.305 0.474
O 0.709 0.109 0.017
O 0.865 0.639 0.020
O 0.860 0.409 0.750
O 0.981 0.748 0.782
O 0.176 0.562 0.016
O 0.168 0.810 0.263
O 0.240 0.628 0.737
O 0.686 0.873 0.450
O 0.681 0.819 0.713
O 0.703 0.626 0.212
O 0.942 0.951 0.963
O 0.017 0.270 0.990
O 0.061 0.532 0.263
O 0.420 0.471 0.225
O 0.238 0.899 0.982
O 0.429 0.717 0.472
O 0.565 0.046 0.230
O 0.577 0.803 0.972
O 0.712 0.617 0.524
O 0.862 0.145 0.524
O 0.870 0.926 0.241
O 0.977 0.256 0.289
Cr has 5 or 6 O at 1.88–2.27 Å (uncounted ones from 2.28); Ga has 4 or 5 O at 1.84–2.21 Å; P has 4 O at 1.48–1.59 Å; Ru has 4 or 5 O at 1.90–2.32 Å (uncounted ones from 2.40); Ru–Ru contacts of 2.53–2.77 Å.
Volume 10.60 Å³/atom. Energy +2.4 meV/atom.
By those neighbours, the Cr polyhedra share corners with one another and form isolated groups; the Ga polyhedra share corners with one another and form isolated groups; no two P share an anion; the Ru polyhedra share corners and edges with one another and form chains. All the bonds between cations and anions together form a three-dimensional network.

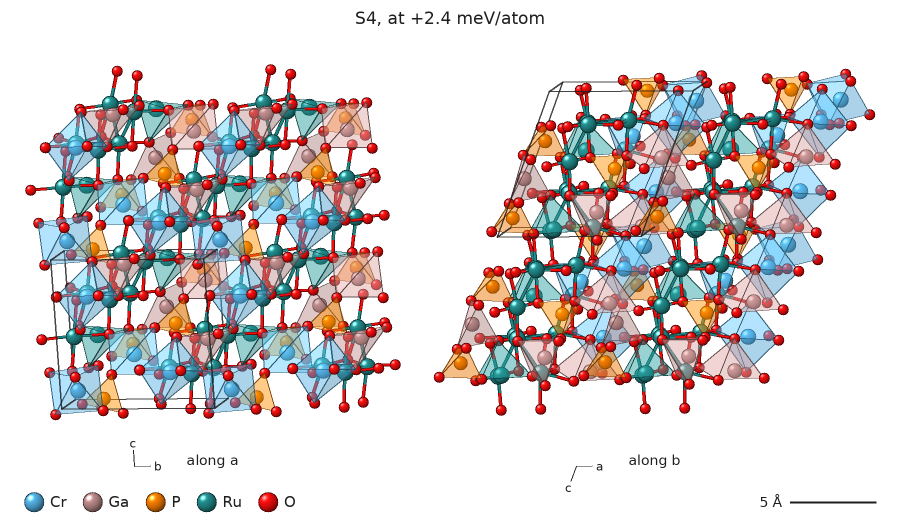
S4, at +2.4 meV/atom, seen along a (left) and along b (right), with its conventional cell outlined. Polyhedra are drawn round Cr, Ga, P and Ru where four to nine neighbours enclose it.

S5, with 60 atoms in the cell that was calculated:
P1; a 6.983, b 8.737, c 10.775, α 87.3, β 77.0, γ 69.2
Cr 0.121 0.502 0.381
Cr 0.376 0.492 0.120
Cr 0.619 0.503 0.881
Cr 0.879 0.492 0.621
Ga 0.866 0.506 0.127
Ga 0.627 0.490 0.376
Ga 0.371 0.503 0.627
Ga 0.140 0.476 0.875
P 0.182 0.834 0.250
P 0.316 0.160 0.251
P 0.771 0.805 0.775
P 0.809 0.162 0.749
Ru 0.961 0.823 0.028
Ru 0.531 0.172 0.475
Ru 0.793 0.174 0.193
Ru 0.702 0.821 0.311
Ru 0.075 0.136 0.426
Ru 0.420 0.858 0.075
Ru 0.467 0.823 0.530
Ru 0.027 0.174 0.974
Ru 0.292 0.167 0.692
Ru 0.203 0.829 0.803
Ru 0.574 0.136 0.926
Ru 0.931 0.855 0.577
O 0.214 0.650 0.262
O 0.468 0.643 0.022
O 0.865 0.567 0.303
O 0.476 0.732 0.362
O 0.710 0.758 0.128
O 0.112 0.565 0.045
O 0.028 0.352 0.479
O 0.283 0.344 0.238
O 0.019 0.264 0.141
O 0.630 0.427 0.198
O 0.383 0.430 0.454
O 0.783 0.238 0.374
O 0.094 0.907 0.389
O 0.398 0.088 0.112
O 0.691 0.920 0.486
O 0.803 0.075 0.021
O 0.547 0.087 0.293
O 0.951 0.906 0.205
O 0.723 0.648 0.765
O 0.972 0.642 0.522
O 0.361 0.571 0.804
O 0.965 0.736 0.854
O 0.217 0.756 0.625
O 0.616 0.564 0.551
O 0.522 0.353 0.978
O 0.778 0.346 0.738
O 0.519 0.258 0.643
O 0.132 0.430 0.699
O 0.881 0.431 0.953
O 0.283 0.233 0.874
O 0.600 0.905 0.890
O 0.898 0.088 0.610
O 0.189 0.923 0.979
O 0.307 0.073 0.519
O 0.041 0.090 0.793
O 0.424 0.915 0.706
Cr has 6 O at 1.85–2.05 Å; Ga has 6 O at 1.96–2.19 Å; P has 3 O at 1.54–1.68 Å; Ru has 5 or 6 O at 1.89–2.22 Å; P–Ru contacts of 2.27–2.28 Å; Ru–Ru contacts of 2.54–2.63 Å.
Volume 9.97 Å³/atom. Energy +3.2 meV/atom.
By those neighbours, the Cr polyhedra share edges with one another and form chains; the Ga polyhedra share edges with one another and form chains; no two P share an anion; the Ru polyhedra share corners and edges with one another and form sheets. All the bonds between cations and anions together form a three-dimensional network.

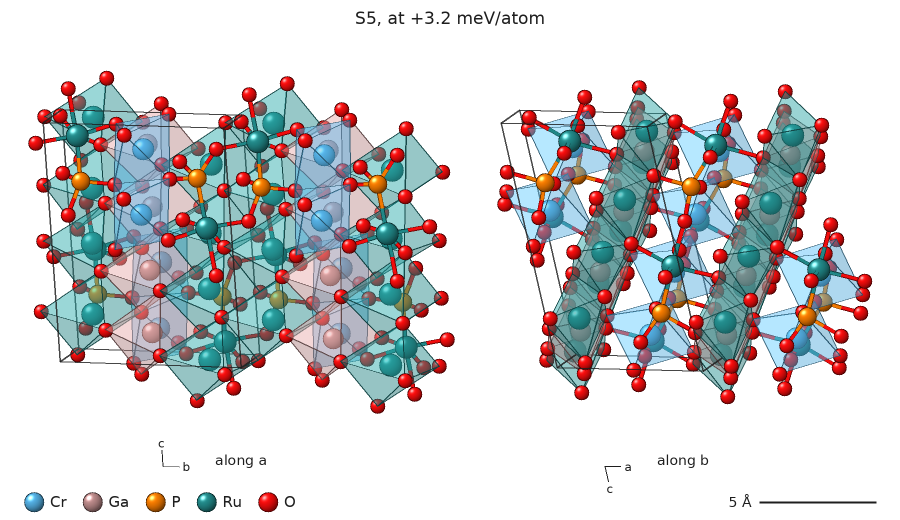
S5, at +3.2 meV/atom, seen along a (left) and along b (right), with its conventional cell outlined. Polyhedra are drawn round Cr, Ga and Ru where four to nine neighbours enclose it.

S6, with 30 atoms in the cell that was calculated:
P1; a 6.232, b 6.581, c 8.408, α 81.6, β 69.8, γ 88.9
Cr 0.978 0.528 0.063
Cr 0.827 0.879 0.350
Ga 0.455 0.483 0.057
Ga 0.276 0.980 0.997
P 0.313 0.801 0.375
P 0.799 0.966 0.952
Ru 0.196 0.287 0.652
Ru 0.055 0.383 0.396
Ru 0.910 0.578 0.684
Ru 0.414 0.589 0.688
Ru 0.688 0.261 0.653
Ru 0.562 0.385 0.393
O 0.598 0.445 0.826
O 0.096 0.458 0.834
O 0.906 0.086 0.769
O 0.341 0.581 0.314
O 0.159 0.909 0.285
O 0.854 0.589 0.300
O 0.943 0.002 0.066
O 0.808 0.734 0.940
O 0.283 0.701 0.979
O 0.711 0.750 0.584
O 0.380 0.109 0.768
O 0.201 0.759 0.572
O 0.294 0.188 0.437
O 0.796 0.172 0.425
O 0.543 0.897 0.324
O 0.177 0.331 0.141
O 0.683 0.379 0.138
O 0.556 0.032 0.024
Cr has 5 or 6 O at 1.86–2.10 Å; Ga has 4 O at 1.85–1.96 Å; P has 4 O at 1.47–1.59 Å; Ru has 4 or 5 O at 1.91–2.16 Å; Ru–Ru contacts of 2.54–2.77 Å.
Volume 10.66 Å³/atom. Energy +3.3 meV/atom.
By those neighbours, the Cr polyhedra share corners with one another and form isolated groups; the Ga polyhedra share corners with one another and form isolated groups; no two P share an anion; the Ru polyhedra share corners and edges with one another and form chains. All the bonds between cations and anions together form a three-dimensional network.

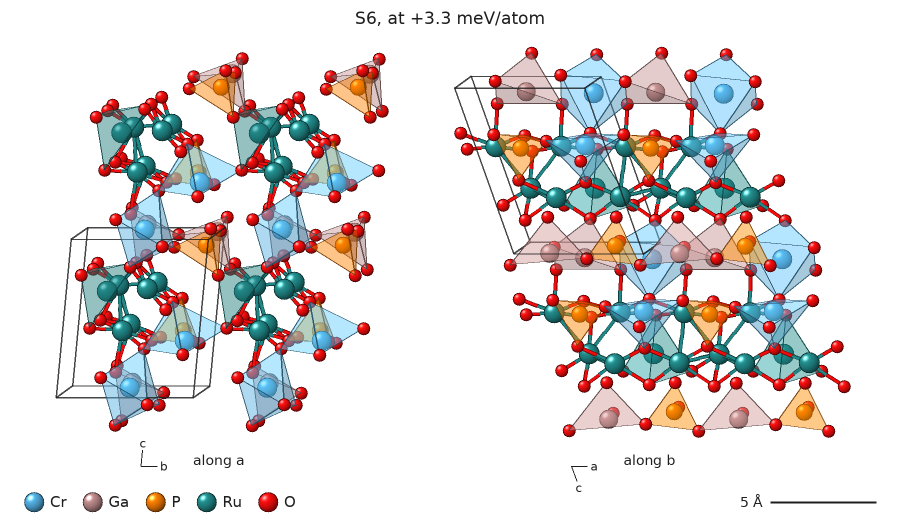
S6, at +3.3 meV/atom, seen along a (left) and along b (right), with its conventional cell outlined. Polyhedra are drawn round Cr, Ga, P and Ru where four to nine neighbours enclose it.

S7, with 60 atoms in the cell that was calculated:
P1; a 7.053, b 9.037, c 10.635, α 69.1, β 77.7, γ 71.9
Cr 0.885 0.494 0.124
Cr 0.616 0.505 0.378
Cr 0.384 0.494 0.624
Cr 0.116 0.505 0.877
Ga 0.878 0.477 0.629
Ga 0.621 0.508 0.874
Ga 0.379 0.492 0.126
Ga 0.123 0.504 0.376
P 0.887 0.163 0.386
P 0.615 0.835 0.116
P 0.387 0.164 0.887
P 0.050 0.807 0.597
Ru 0.937 0.175 0.885
Ru 0.559 0.829 0.621
Ru 0.775 0.826 0.389
Ru 0.726 0.175 0.111
Ru 0.747 0.860 0.896
Ru 0.756 0.137 0.606
Ru 0.436 0.174 0.384
Ru 0.065 0.823 0.116
Ru 0.276 0.827 0.888
Ru 0.232 0.169 0.614
Ru 0.241 0.857 0.394
Ru 0.254 0.139 0.106
O 0.829 0.347 0.305
O 0.594 0.354 0.549
O 0.673 0.429 0.068
O 0.147 0.261 0.431
O 0.930 0.234 0.677
O 0.414 0.432 0.319
O 0.910 0.644 0.954
O 0.673 0.652 0.198
O 0.355 0.734 0.074
O 0.828 0.570 0.436
O 0.087 0.565 0.184
O 0.576 0.759 0.828
O 0.090 0.090 0.311
O 0.412 0.909 0.192
O 0.029 0.075 0.069
O 0.466 0.923 0.436
O 0.757 0.909 0.175
O 0.743 0.090 0.327
O 0.329 0.347 0.804
O 0.091 0.354 0.048
O 0.170 0.432 0.567
O 0.646 0.265 0.927
O 0.428 0.240 0.175
O 0.913 0.432 0.818
O 0.410 0.644 0.453
O 0.166 0.649 0.695
O 0.867 0.738 0.575
O 0.328 0.571 0.931
O 0.590 0.568 0.682
O 0.072 0.759 0.324
O 0.590 0.090 0.811
O 0.914 0.907 0.691
O 0.531 0.077 0.568
O 0.973 0.924 0.932
O 0.275 0.916 0.679
O 0.243 0.091 0.830
Cr has 6 O at 1.85–2.05 Å; Ga has 6 O at 1.96–2.20 Å; P has 3 O at 1.54–1.69 Å; Ru has 5 or 6 O at 1.89–2.22 Å; P–Ru contacts of 2.27–2.28 Å; Ru–Ru contacts of 2.54–2.62 Å.
Volume 9.97 Å³/atom. Energy +3.3 meV/atom.
By those neighbours, the Cr polyhedra share edges with one another and form chains; the Ga polyhedra share edges with one another and form chains; no two P share an anion; the Ru polyhedra share corners and edges with one another and form sheets. All the bonds between cations and anions together form a three-dimensional network.

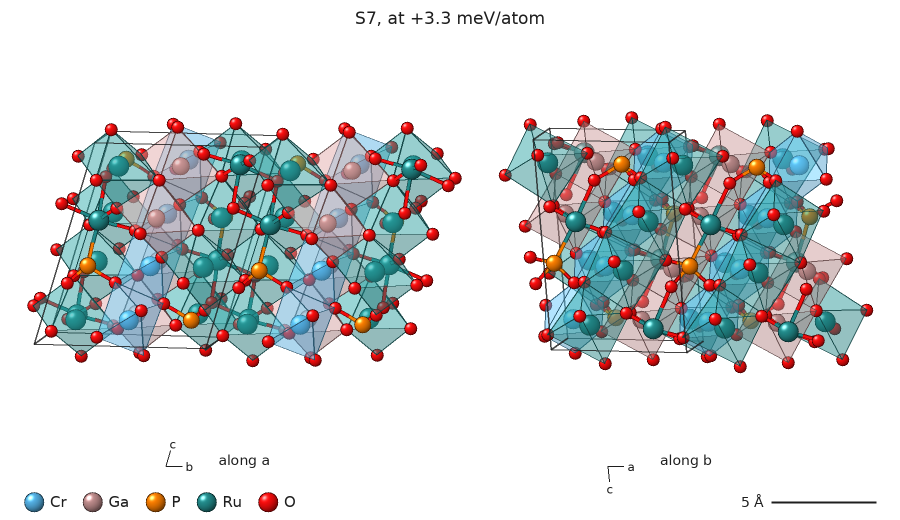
S7, at +3.3 meV/atom, seen along a (left) and along b (right), with its conventional cell outlined. Polyhedra are drawn round Cr, Ga and Ru where four to nine neighbours enclose it.

S8, with 60 atoms in the cell that was calculated:
P-1; a 6.989, b 9.590, c 10.012, α 113.6, β 99.4, γ 94.7
Cr 2i 0.623 0.117 0.623
Cr 2i 0.876 0.383 0.879
Ga 2i 0.878 0.871 0.376
Ga 2i 0.635 0.636 0.113
P 2i 0.430 0.572 0.379
P 2i 0.148 0.917 0.080
Ru 2i 0.133 0.807 0.633
Ru 2i 0.372 0.690 0.862
Ru 2i 0.634 0.973 0.148
Ru 2i 0.876 0.530 0.364
Ru 2i 0.897 0.755 0.892
Ru 2i 0.614 0.745 0.601
O 2i 0.303 0.659 0.308
O 2i 0.045 0.406 0.052
O 2i 0.900 0.663 0.231
O 2i 0.591 0.527 0.268
O 2i 0.850 0.746 0.505
O 2i 0.647 0.420 0.989
O 2i 0.453 0.094 0.451
O 2i 0.208 0.838 0.184
O 2i 0.905 0.979 0.243
O 2i 0.600 0.838 0.266
O 2i 0.849 0.083 0.516
O 2i 0.657 0.759 0.994
O 2i 0.310 0.406 0.314
O 2i 0.198 0.093 0.183
O 2i 0.906 0.308 0.235
O 2i 0.594 0.197 0.274
O 2i 0.342 0.910 0.000
O 2i 0.141 0.585 0.500
Cr has 6 O at 1.85–2.06 Å; Ga has 6 O at 1.96–2.23 Å; P has 3 O at 1.54–1.68 Å; Ru has 5 or 6 O at 1.89–2.20 Å; P–Ru contacts of 2.26–2.27 Å; Ru–Ru contacts of 2.55–2.62 Å.
Volume 9.98 Å³/atom. Energy +4.0 meV/atom.
By those neighbours, the Cr polyhedra share edges with one another and form chains; the Ga polyhedra share edges with one another and form chains; no two P share an anion; the Ru polyhedra share corners and edges with one another and form sheets. All the bonds between cations and anions together form a three-dimensional network.

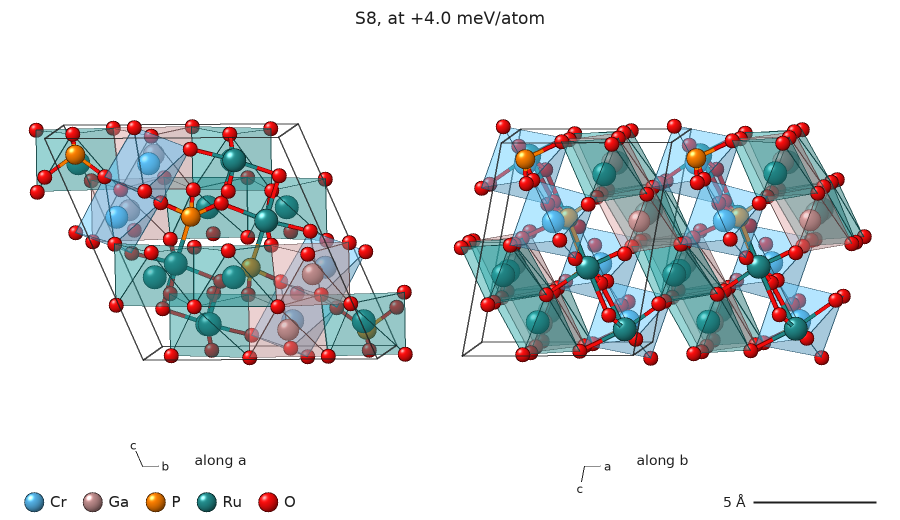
S8, at +4.0 meV/atom, seen along a (left) and along b (right), with its conventional cell outlined. Polyhedra are drawn round Cr, Ga and Ru where four to nine neighbours enclose it.

S9, with 30 atoms in the cell that was calculated:
P1; a 6.244, b 6.456, c 8.409, α 82.6, β 69.7, γ 88.9
Cr 0.979 0.525 0.063
Cr 0.260 0.008 0.020
Ga 0.456 0.491 0.057
Ga 0.815 0.868 0.367
P 0.312 0.800 0.377
P 0.799 0.964 0.949
Ru 0.196 0.279 0.653
Ru 0.056 0.372 0.395
Ru 0.910 0.575 0.688
Ru 0.413 0.587 0.694
Ru 0.681 0.251 0.655
Ru 0.561 0.377 0.393
O 0.599 0.442 0.827
O 0.097 0.455 0.834
O 0.905 0.079 0.764
O 0.337 0.574 0.317
O 0.149 0.904 0.290
O 0.854 0.581 0.304
O 0.935 0.004 0.064
O 0.807 0.726 0.938
O 0.279 0.709 0.984
O 0.707 0.750 0.597
O 0.373 0.105 0.777
O 0.203 0.760 0.574
O 0.295 0.176 0.436
O 0.795 0.161 0.424
O 0.547 0.889 0.318
O 0.187 0.317 0.129
O 0.682 0.377 0.137
O 0.558 0.033 0.021
Cr has 5 or 6 O at 1.88–2.15 Å; Ga has 5 O at 1.86–2.19 Å; P has 4 O at 1.48–1.59 Å; Ru has 4 or 5 O at 1.91–2.31 Å; Ru–Ru contacts of 2.55–2.70 Å.
Volume 10.51 Å³/atom. Energy +4.1 meV/atom.
By those neighbours, the Cr polyhedra share corners with one another and form isolated groups; no two Ga share an anion; no two P share an anion; the Ru polyhedra share corners and edges with one another and form chains. All the bonds between cations and anions together form a three-dimensional network.

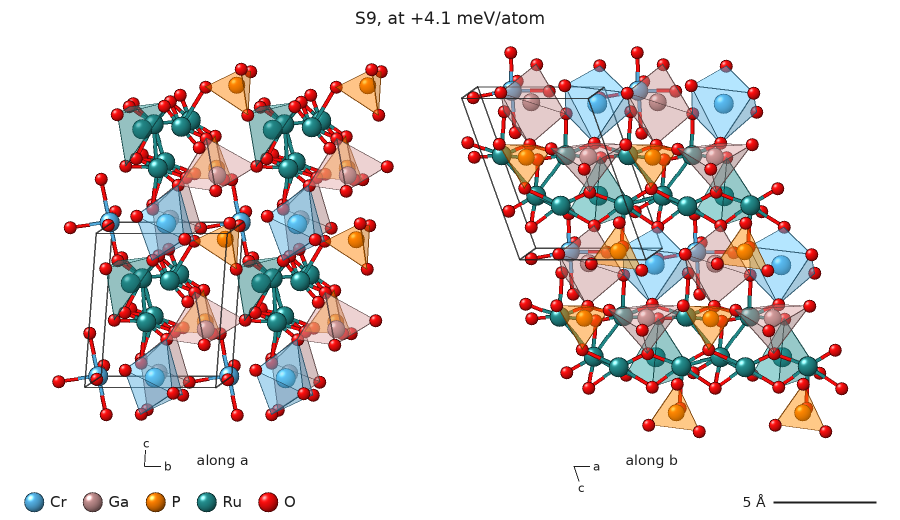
S9, at +4.1 meV/atom, seen along a (left) and along b (right), with its conventional cell outlined. Polyhedra are drawn round Cr, Ga, P and Ru where four to nine neighbours enclose it.

S10, with 60 atoms in the cell that was calculated:
P1; a 5.732, b 8.721, c 12.841, α 108.2, β 91.2, γ 99.9
Cr 0.069 0.494 0.751
Cr 0.334 0.508 0.003
Cr 0.089 0.505 0.249
Cr 0.570 0.494 0.251
Ga 0.833 0.508 0.502
Ga 0.587 0.507 0.749
Ga 0.825 0.491 0.998
Ga 0.325 0.491 0.498
P 0.862 0.837 0.284
P 0.797 0.163 0.216
P 0.364 0.836 0.784
P 0.299 0.164 0.716
Ru 0.135 0.823 0.002
Ru 0.524 0.176 0.498
Ru 0.469 0.176 0.006
Ru 0.191 0.824 0.494
Ru 0.180 0.139 0.249
Ru 0.479 0.861 0.251
Ru 0.635 0.824 0.503
Ru 0.024 0.176 0.998
Ru 0.969 0.176 0.506
Ru 0.691 0.824 0.994
Ru 0.680 0.139 0.749
Ru 0.982 0.861 0.752
O 0.366 0.651 0.761
O 0.876 0.645 0.754
O 0.598 0.569 0.916
O 0.882 0.734 0.081
O 0.414 0.761 0.080
O 0.092 0.566 0.918
O 0.783 0.355 0.746
O 0.297 0.348 0.738
O 0.278 0.270 0.921
O 0.059 0.430 0.585
O 0.565 0.434 0.581
O 0.745 0.240 0.921
O 0.113 0.909 0.257
O 0.546 0.090 0.243
O 0.454 0.923 0.414
O 0.205 0.076 0.086
O 0.744 0.090 0.079
O 0.915 0.910 0.421
O 0.864 0.652 0.261
O 0.376 0.645 0.254
O 0.100 0.570 0.415
O 0.382 0.735 0.581
O 0.914 0.761 0.580
O 0.593 0.567 0.418
O 0.283 0.355 0.246
O 0.795 0.347 0.239
O 0.777 0.265 0.419
O 0.560 0.430 0.086
O 0.066 0.433 0.083
O 0.245 0.239 0.421
O 0.614 0.909 0.757
O 0.050 0.092 0.745
O 0.955 0.923 0.914
O 0.706 0.077 0.587
O 0.244 0.090 0.579
O 0.415 0.909 0.920
Cr has 6 O at 1.85–2.08 Å; Ga has 6 O at 1.86–2.07 Å; P has 3 O at 1.54–1.68 Å; Ru has 5 or 6 O at 1.88–2.22 Å; P–Ru contacts of 2.28 Å; Ru–Ru contacts of 2.55 Å.
Volume 9.98 Å³/atom. Energy +4.2 meV/atom.
By those neighbours, the Cr polyhedra share corners and edges with one another and form chains; the Ga polyhedra share corners and edges with one another and form chains; no two P share an anion; the Ru polyhedra share corners and edges with one another and form sheets. All the bonds between cations and anions together form a three-dimensional network.

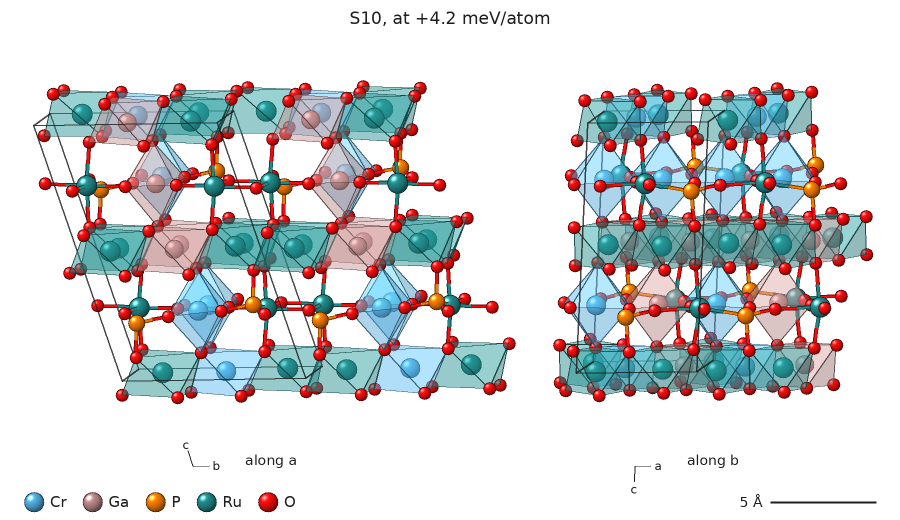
S10, at +4.2 meV/atom, seen along a (left) and along b (right), with its conventional cell outlined. Polyhedra are drawn round Cr, Ga and Ru where four to nine neighbours enclose it.

S11, with 60 atoms in the cell that was calculated:
P1; a 7.085, b 9.005, c 10.622, α 69.2, β 77.9, γ 71.9
Cr 0.466 0.915 0.630
Cr 0.197 0.926 0.883
Cr 0.959 0.913 0.632
Cr 0.696 0.927 0.384
Ga 0.459 0.912 0.132
Ga 0.704 0.929 0.881
Ga 0.966 0.914 0.132
Ga 0.204 0.930 0.381
P 0.966 0.585 0.391
P 0.699 0.257 0.121
P 0.466 0.583 0.891
P 0.198 0.258 0.621
Ru 0.517 0.597 0.389
Ru 0.645 0.244 0.623
Ru 0.855 0.245 0.397
Ru 0.808 0.597 0.116
Ru 0.829 0.281 0.901
Ru 0.336 0.559 0.111
Ru 0.017 0.597 0.889
Ru 0.146 0.244 0.123
Ru 0.355 0.244 0.897
Ru 0.308 0.597 0.616
Ru 0.328 0.282 0.402
Ru 0.835 0.560 0.611
O 0.908 0.770 0.308
O 0.172 0.775 0.054
O 0.752 0.850 0.074
O 0.729 0.686 0.932
O 0.510 0.659 0.180
O 0.495 0.854 0.325
O 0.491 0.066 0.459
O 0.757 0.072 0.203
O 0.934 0.151 0.582
O 0.054 0.343 0.939
O 0.668 0.987 0.689
O 0.153 0.181 0.333
O 0.168 0.512 0.316
O 0.496 0.329 0.196
O 0.610 0.498 0.574
O 0.553 0.344 0.439
O 0.841 0.330 0.179
O 0.823 0.512 0.333
O 0.409 0.768 0.810
O 0.671 0.776 0.554
O 0.254 0.852 0.574
O 0.228 0.687 0.432
O 0.010 0.660 0.680
O 0.995 0.854 0.825
O 0.992 0.065 0.959
O 0.255 0.074 0.703
O 0.435 0.155 0.081
O 0.908 0.991 0.439
O 0.169 0.987 0.190
O 0.409 0.991 0.939
O 0.669 0.511 0.816
O 0.994 0.330 0.695
O 0.110 0.498 0.073
O 0.323 0.511 0.833
O 0.340 0.331 0.679
O 0.653 0.181 0.833
Cr has 6 O at 1.85–2.08 Å; Ga has 6 O at 1.86–2.08 Å; P has 3 O at 1.54–1.67 Å; Ru has 5 or 6 O at 1.88–2.22 Å; P–Ru contacts of 2.28 Å; Ru–Ru contacts of 2.55 Å.
Volume 9.98 Å³/atom. Energy +4.2 meV/atom.
By those neighbours, the Cr polyhedra share corners and edges with one another and form chains; the Ga polyhedra share corners and edges with one another and form chains; no two P share an anion; the Ru polyhedra share corners and edges with one another and form sheets. All the bonds between cations and anions together form a three-dimensional network.

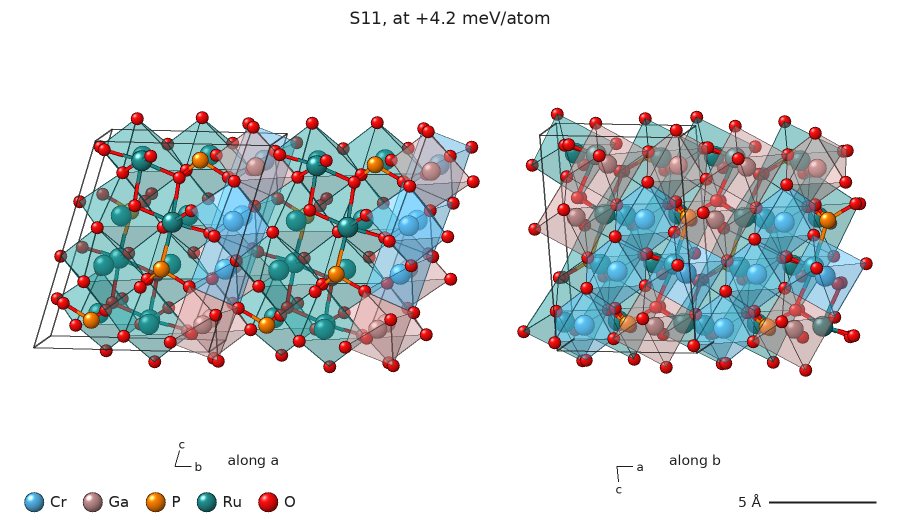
S11, at +4.2 meV/atom, seen along a (left) and along b (right), with its conventional cell outlined. Polyhedra are drawn round Cr, Ga and Ru where four to nine neighbours enclose it.

S12, with 60 atoms in the cell that was calculated:
P1; a 6.976, b 8.721, c 10.838, α 87.2, β 76.7, γ 69.0
Cr 0.380 0.495 0.118
Cr 0.622 0.507 0.879
Cr 0.132 0.493 0.873
Cr 0.879 0.496 0.619
Ga 0.870 0.510 0.125
Ga 0.124 0.508 0.379
Ga 0.632 0.493 0.373
Ga 0.370 0.510 0.625
P 0.183 0.837 0.249
P 0.317 0.165 0.250
P 0.682 0.838 0.748
P 0.817 0.164 0.750
Ru 0.970 0.825 0.026
Ru 0.532 0.178 0.473
Ru 0.797 0.177 0.191
Ru 0.704 0.825 0.307
Ru 0.078 0.140 0.425
Ru 0.423 0.862 0.074
Ru 0.468 0.825 0.526
Ru 0.031 0.178 0.973
Ru 0.296 0.178 0.691
Ru 0.204 0.825 0.808
Ru 0.577 0.140 0.925
Ru 0.922 0.862 0.574
O 0.216 0.652 0.261
O 0.472 0.646 0.020
O 0.867 0.571 0.300
O 0.477 0.736 0.360
O 0.714 0.762 0.127
O 0.118 0.567 0.047
O 0.029 0.357 0.478
O 0.284 0.350 0.238
O 0.023 0.267 0.138
O 0.633 0.431 0.196
O 0.386 0.435 0.451
O 0.787 0.240 0.371
O 0.099 0.910 0.388
O 0.401 0.092 0.111
O 0.692 0.924 0.480
O 0.808 0.078 0.019
O 0.549 0.092 0.292
O 0.952 0.910 0.206
O 0.716 0.654 0.761
O 0.972 0.646 0.520
O 0.369 0.571 0.801
O 0.981 0.731 0.861
O 0.214 0.762 0.627
O 0.617 0.569 0.547
O 0.530 0.356 0.977
O 0.784 0.349 0.737
O 0.523 0.267 0.638
O 0.133 0.432 0.696
O 0.883 0.435 0.951
O 0.287 0.240 0.872
O 0.601 0.910 0.888
O 0.902 0.092 0.611
O 0.193 0.924 0.980
O 0.308 0.079 0.519
O 0.049 0.092 0.792
O 0.451 0.912 0.707
Cr has 6 O at 1.85–2.08 Å; Ga has 6 O at 1.86–2.07 Å; P has 3 O at 1.54–1.67 Å; Ru has 5 or 6 O at 1.88–2.22 Å; P–Ru contacts of 2.28 Å; Ru–Ru contacts of 2.55 Å.
Volume 9.98 Å³/atom. Energy +4.3 meV/atom.
By those neighbours, the Cr polyhedra share corners and edges with one another and form chains; the Ga polyhedra share corners and edges with one another and form chains; no two P share an anion; the Ru polyhedra share corners and edges with one another and form sheets. All the bonds between cations and anions together form a three-dimensional network.

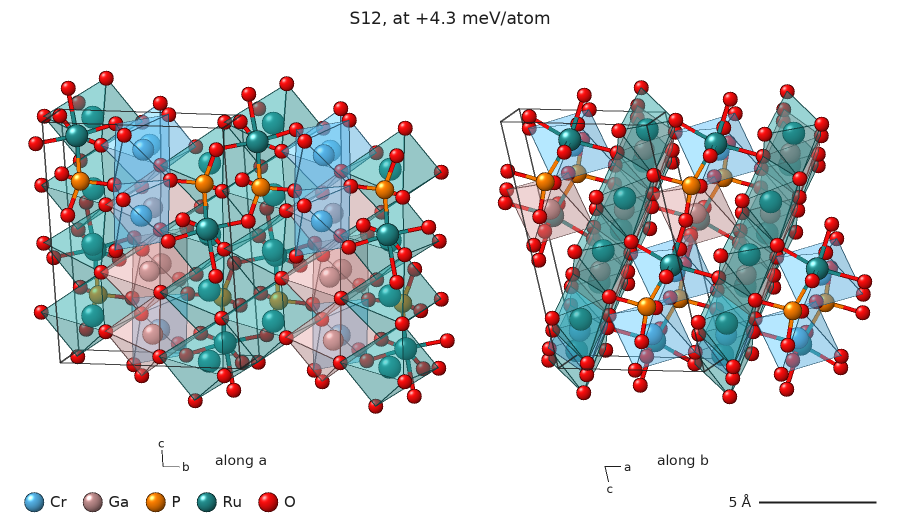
S12, at +4.3 meV/atom, seen along a (left) and along b (right), with its conventional cell outlined. Polyhedra are drawn round Cr, Ga and Ru where four to nine neighbours enclose it.

S13, with 60 atoms in the cell that was calculated:
P1; a 7.088, b 8.721, c 10.619, α 70.8, β 77.9, γ 77.7
Cr 0.343 0.917 0.653
Cr 0.588 0.903 0.912
Cr 0.579 0.906 0.412
Cr 0.842 0.917 0.154
Ga 0.086 0.903 0.411
Ga 0.080 0.905 0.912
Ga 0.834 0.920 0.655
Ga 0.335 0.920 0.154
P 0.744 0.575 0.317
P 0.174 0.248 0.750
P 0.244 0.576 0.817
P 0.676 0.249 0.250
Ru 0.186 0.588 0.312
Ru 0.234 0.235 0.254
Ru 0.025 0.236 0.481
Ru 0.896 0.588 0.585
Ru 0.033 0.272 0.958
Ru 0.387 0.551 0.610
Ru 0.686 0.588 0.812
Ru 0.735 0.235 0.754
Ru 0.525 0.236 0.981
Ru 0.396 0.587 0.086
Ru 0.533 0.273 0.458
Ru 0.887 0.550 0.109
O 0.710 0.759 0.306
O 0.443 0.766 0.558
O 0.823 0.842 0.501
O 0.931 0.677 0.725
O 0.162 0.651 0.490
O 0.081 0.845 0.249
O 0.478 0.057 0.508
O 0.209 0.063 0.760
O 0.990 0.146 0.341
O 0.098 0.981 0.565
O 0.841 0.978 0.816
O 0.759 0.172 0.576
O 0.578 0.502 0.429
O 0.343 0.320 0.641
O 0.144 0.489 0.177
O 0.277 0.335 0.389
O 0.997 0.322 0.655
O 0.924 0.502 0.411
O 0.209 0.761 0.807
O 0.943 0.767 0.058
O 0.325 0.842 0.000
O 0.431 0.677 0.225
O 0.663 0.650 0.991
O 0.580 0.845 0.748
O 0.978 0.056 0.008
O 0.711 0.064 0.260
O 0.493 0.141 0.843
O 0.599 0.982 0.066
O 0.340 0.978 0.317
O 0.259 0.172 0.076
O 0.079 0.502 0.928
O 0.842 0.321 0.138
O 0.644 0.489 0.678
O 0.777 0.335 0.889
O 0.497 0.322 0.155
O 0.424 0.503 0.911
Cr has 6 O at 1.85–2.08 Å; Ga has 6 O at 1.86–2.07 Å; P has 3 O at 1.54–1.67 Å; Ru has 5 or 6 O at 1.88–2.23 Å; P–Ru contacts of 2.28 Å; Ru–Ru contacts of 2.55 Å.
Volume 9.98 Å³/atom. Energy +4.3 meV/atom.
By those neighbours, the Cr polyhedra share corners and edges with one another and form chains; the Ga polyhedra share corners and edges with one another and form chains; no two P share an anion; the Ru polyhedra share corners and edges with one another and form sheets. All the bonds between cations and anions together form a three-dimensional network.

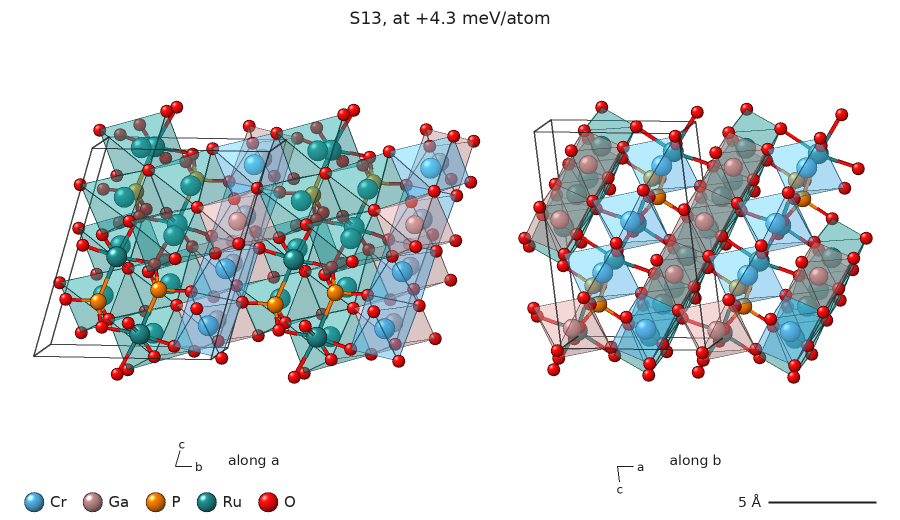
S13, at +4.3 meV/atom, seen along a (left) and along b (right), with its conventional cell outlined. Polyhedra are drawn round Cr, Ga and Ru where four to nine neighbours enclose it.

S14, with 60 atoms in the cell that was calculated:
P1; a 7.085, b 8.722, c 10.623, α 70.8, β 77.9, γ 77.6
Cr 0.833 0.920 0.654
Cr 0.342 0.918 0.653
Cr 0.578 0.907 0.412
Cr 0.842 0.918 0.154
Ga 0.086 0.904 0.411
Ga 0.079 0.905 0.911
Ga 0.587 0.904 0.912
Ga 0.334 0.921 0.155
P 0.744 0.575 0.317
P 0.175 0.248 0.750
P 0.245 0.576 0.817
P 0.676 0.249 0.250
Ru 0.186 0.589 0.312
Ru 0.234 0.236 0.254
Ru 0.024 0.236 0.481
Ru 0.895 0.588 0.585
Ru 0.033 0.273 0.957
Ru 0.386 0.552 0.609
Ru 0.685 0.589 0.812
Ru 0.734 0.236 0.754
Ru 0.524 0.236 0.981
Ru 0.396 0.588 0.086
Ru 0.533 0.273 0.458
Ru 0.887 0.551 0.109
O 0.709 0.760 0.306
O 0.443 0.767 0.558
O 0.822 0.842 0.500
O 0.927 0.682 0.723
O 0.161 0.652 0.490
O 0.081 0.846 0.249
O 0.477 0.058 0.507
O 0.209 0.064 0.761
O 0.989 0.147 0.341
O 0.098 0.981 0.565
O 0.840 0.978 0.817
O 0.757 0.174 0.576
O 0.578 0.503 0.429
O 0.341 0.321 0.639
O 0.143 0.490 0.177
O 0.276 0.335 0.389
O 0.996 0.321 0.656
O 0.923 0.502 0.411
O 0.209 0.761 0.807
O 0.942 0.767 0.058
O 0.325 0.842 0.001
O 0.430 0.677 0.225
O 0.662 0.652 0.990
O 0.579 0.846 0.748
O 0.978 0.057 0.008
O 0.711 0.065 0.260
O 0.490 0.146 0.842
O 0.598 0.983 0.066
O 0.339 0.979 0.317
O 0.258 0.173 0.076
O 0.077 0.504 0.927
O 0.842 0.322 0.138
O 0.643 0.489 0.678
O 0.776 0.335 0.889
O 0.496 0.322 0.155
O 0.423 0.503 0.911
Cr has 6 O at 1.85–2.08 Å; Ga has 6 O at 1.86–2.08 Å; P has 3 O at 1.54–1.67 Å; Ru has 5 or 6 O at 1.88–2.22 Å; P–Ru contacts of 2.28 Å; Ru–Ru contacts of 2.55 Å.
Volume 9.98 Å³/atom. Energy +4.3 meV/atom.
By those neighbours, the Cr polyhedra share corners and edges with one another and form chains; the Ga polyhedra share corners and edges with one another and form chains; no two P share an anion; the Ru polyhedra share corners and edges with one another and form sheets. All the bonds between cations and anions together form a three-dimensional network.

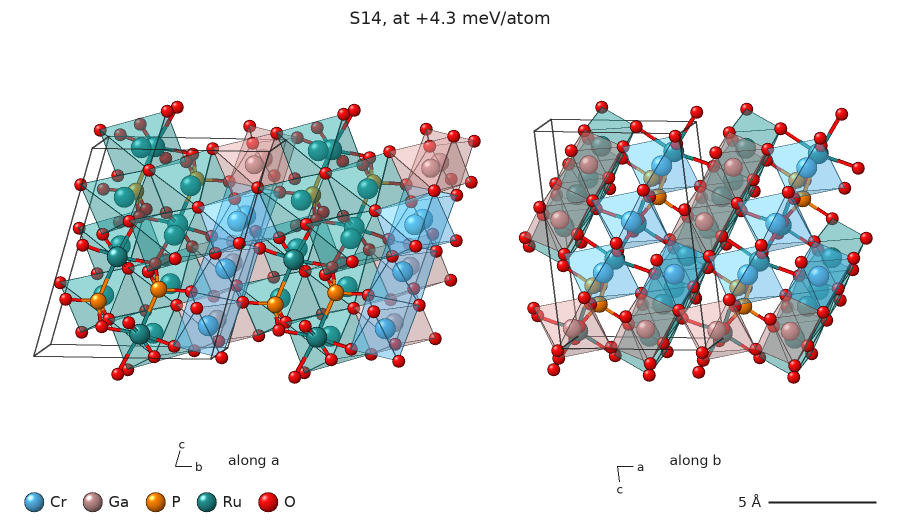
S14, at +4.3 meV/atom, seen along a (left) and along b (right), with its conventional cell outlined. Polyhedra are drawn round Cr, Ga and Ru where four to nine neighbours enclose it.

S15, with 60 atoms in the cell that was calculated:
P1; a 6.976, b 8.721, c 10.838, α 87.2, β 76.7, γ 69.0
Cr 0.122 0.506 0.382
Cr 0.623 0.506 0.881
Cr 0.133 0.492 0.874
Cr 0.880 0.494 0.620
Ga 0.869 0.509 0.126
Ga 0.632 0.492 0.374
Ga 0.378 0.493 0.121
Ga 0.371 0.509 0.627
P 0.185 0.836 0.249
P 0.318 0.164 0.250
P 0.684 0.837 0.749
P 0.819 0.163 0.751
Ru 0.970 0.824 0.027
Ru 0.532 0.177 0.474
Ru 0.798 0.176 0.192
Ru 0.705 0.824 0.309
Ru 0.079 0.139 0.426
Ru 0.425 0.861 0.074
Ru 0.470 0.824 0.527
Ru 0.033 0.177 0.974
Ru 0.297 0.176 0.692
Ru 0.205 0.824 0.809
Ru 0.579 0.139 0.925
Ru 0.924 0.861 0.575
O 0.217 0.652 0.261
O 0.473 0.645 0.022
O 0.868 0.570 0.303
O 0.478 0.735 0.361
O 0.715 0.761 0.128
O 0.116 0.566 0.049
O 0.030 0.355 0.479
O 0.286 0.349 0.238
O 0.024 0.266 0.140
O 0.635 0.430 0.199
O 0.384 0.434 0.453
O 0.788 0.239 0.373
O 0.101 0.909 0.388
O 0.403 0.091 0.112
O 0.693 0.923 0.481
O 0.810 0.077 0.020
O 0.550 0.091 0.293
O 0.953 0.910 0.207
O 0.717 0.653 0.762
O 0.972 0.645 0.522
O 0.370 0.570 0.803
O 0.982 0.730 0.862
O 0.215 0.760 0.628
O 0.618 0.567 0.548
O 0.530 0.355 0.979
O 0.785 0.348 0.738
O 0.524 0.266 0.640
O 0.133 0.431 0.698
O 0.884 0.433 0.953
O 0.289 0.238 0.873
O 0.603 0.909 0.888
O 0.903 0.091 0.612
O 0.194 0.923 0.981
O 0.309 0.077 0.520
O 0.050 0.091 0.793
O 0.452 0.911 0.708
Cr has 6 O at 1.85–2.08 Å; Ga has 6 O at 1.86–2.07 Å; P has 3 O at 1.54–1.67 Å; Ru has 5 or 6 O at 1.88–2.22 Å; P–Ru contacts of 2.28 Å; Ru–Ru contacts of 2.55 Å.
Volume 9.98 Å³/atom. Energy +4.3 meV/atom.
By those neighbours, the Cr polyhedra share corners and edges with one another and form chains; the Ga polyhedra share corners and edges with one another and form chains; no two P share an anion; the Ru polyhedra share corners and edges with one another and form sheets. All the bonds between cations and anions together form a three-dimensional network.

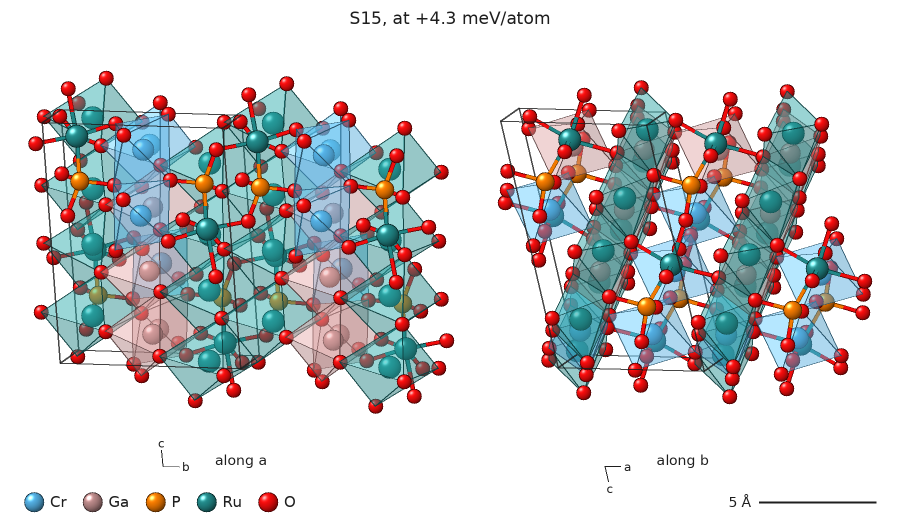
S15, at +4.3 meV/atom, seen along a (left) and along b (right), with its conventional cell outlined. Polyhedra are drawn round Cr, Ga and Ru where four to nine neighbours enclose it.

S32, with 30 atoms in the cell that was calculated:
P-1; a 5.690, b 6.985, c 8.772, α 101.7, β 99.8, γ 114.0
Cr 2i 0.741 0.001 0.495
Ga 2i 0.734 0.483 0.480
P 2i 0.001 0.051 0.192
Ru 2i 0.936 0.495 0.170
Ru 2i 0.597 0.487 0.835
Ru 2i 0.643 0.990 0.859
O 2i 0.961 0.993 0.350
O 2i 0.455 0.000 0.356
O 2i 0.561 0.666 0.430
O 2i 0.118 0.323 0.259
O 2i 0.594 0.342 0.237
O 2i 0.067 0.661 0.431
O 2i 0.715 0.995 0.092
O 2i 0.211 0.679 0.075
O 2i 0.270 0.360 0.917
Cr has 6 O at 1.86–2.06 Å; Ga has 6 O at 1.96–2.23 Å; P has 3 O at 1.55–1.67 Å; Ru has 5 or 6 O at 1.90–2.20 Å; P–Ru contacts of 2.26 Å; Ru–Ru contacts of 2.61 Å.
Volume 9.97 Å³/atom. Energy +6.0 meV/atom.
By those neighbours, the Cr polyhedra share edges with one another and form chains; the Ga polyhedra share edges with one another and form chains; no two P share an anion; the Ru polyhedra share corners and edges with one another and form sheets. All the bonds between cations and anions together form a three-dimensional network.

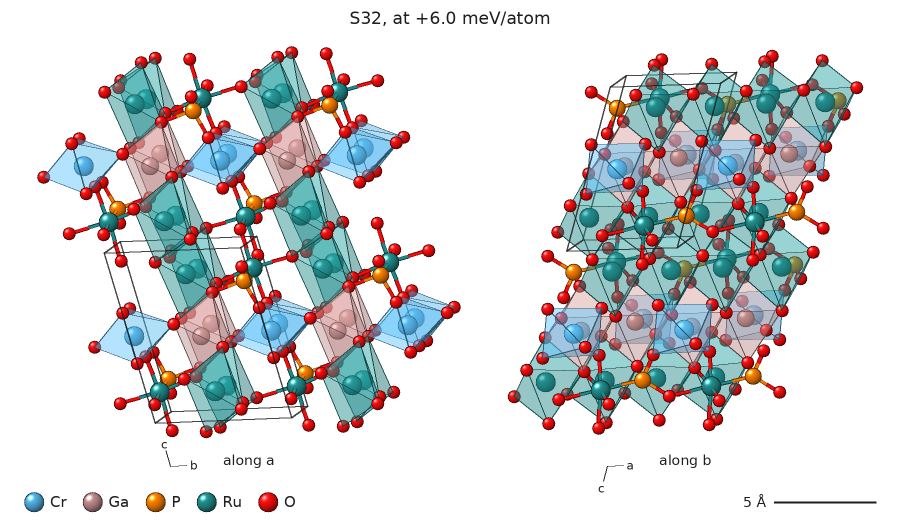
S32, at +6.0 meV/atom, seen along a (left) and along b (right), with its conventional cell outlined. Polyhedra are drawn round Cr, Ga and Ru where four to nine neighbours enclose it.

S33, with 60 atoms in the cell that was calculated:
P1; a 6.992, b 8.759, c 10.686, α 87.5, β 77.2, γ 69.7
Cr 0.868 0.004 0.121
Cr 0.126 0.994 0.860
Cr 0.367 0.004 0.620
Cr 0.626 0.994 0.360
Ga 0.619 0.004 0.866
Ga 0.390 0.978 0.116
Ga 0.104 0.020 0.366
Ga 0.886 0.979 0.616
P 0.022 0.306 0.015
P 0.057 0.664 0.990
P 0.521 0.308 0.515
P 0.471 0.691 0.466
Ru 0.710 0.329 0.770
Ru 0.280 0.672 0.213
Ru 0.539 0.670 0.930
Ru 0.452 0.330 0.044
Ru 0.822 0.637 0.166
Ru 0.180 0.357 0.817
Ru 0.212 0.328 0.270
Ru 0.777 0.671 0.712
Ru 0.039 0.663 0.437
Ru 0.955 0.334 0.546
Ru 0.313 0.640 0.663
Ru 0.679 0.358 0.316
O 0.971 0.149 0.005
O 0.220 0.144 0.761
O 0.610 0.073 0.043
O 0.215 0.237 0.094
O 0.465 0.258 0.864
O 0.861 0.067 0.787
O 0.771 0.855 0.218
O 0.028 0.847 0.978
O 0.765 0.761 0.882
O 0.380 0.932 0.939
O 0.133 0.931 0.195
O 0.532 0.735 0.114
O 0.850 0.407 0.129
O 0.146 0.590 0.850
O 0.440 0.424 0.223
O 0.552 0.575 0.754
O 0.288 0.592 0.035
O 0.673 0.418 0.944
O 0.474 0.149 0.506
O 0.723 0.143 0.263
O 0.109 0.068 0.542
O 0.716 0.241 0.593
O 0.964 0.263 0.365
O 0.361 0.068 0.287
O 0.270 0.855 0.718
O 0.520 0.849 0.474
O 0.276 0.758 0.388
O 0.883 0.929 0.438
O 0.631 0.931 0.690
O 0.028 0.737 0.617
O 0.350 0.407 0.631
O 0.641 0.591 0.350
O 0.939 0.425 0.725
O 0.052 0.574 0.261
O 0.817 0.582 0.534
O 0.184 0.414 0.445
Cr has 6 O at 1.85–2.06 Å; Ga has 6 O at 1.96–2.22 Å; P has 3 O at 1.54–1.69 Å; Ru has 5 or 6 O at 1.89–2.20 Å; P–Ru contacts of 2.26–2.27 Å; Ru–Ru contacts of 2.55–2.62 Å.
Volume 9.97 Å³/atom. Energy +6.1 meV/atom.
By those neighbours, the Cr polyhedra share edges with one another and form chains; the Ga polyhedra share edges with one another and form chains; no two P share an anion; the Ru polyhedra share corners and edges with one another and form sheets. All the bonds between cations and anions together form a three-dimensional network.

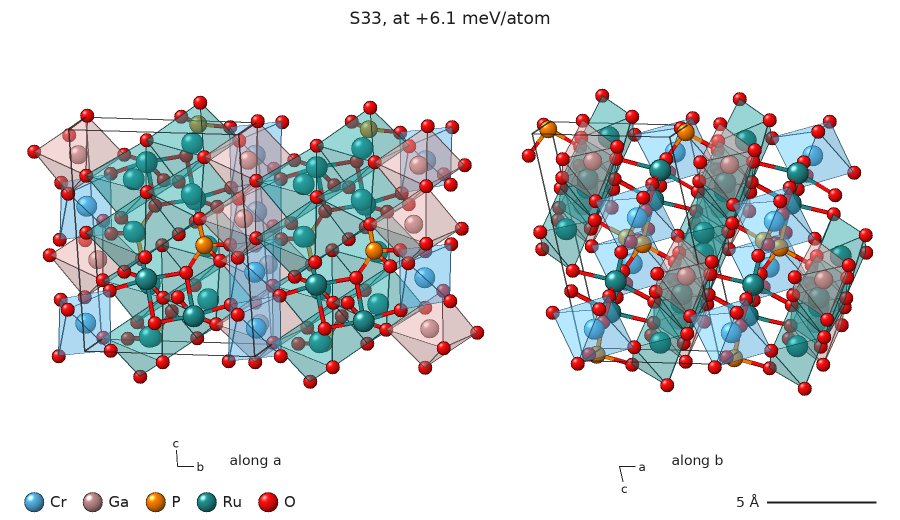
S33, at +6.1 meV/atom, seen along a (left) and along b (right), with its conventional cell outlined. Polyhedra are drawn round Cr, Ga and Ru where four to nine neighbours enclose it.

S34, with 30 atoms in the cell that was calculated:
P1; a 5.709, b 6.994, c 8.735, α 70.3, β 80.0, γ 66.3
Cr 0.687 0.984 0.173
Cr 0.155 0.010 0.181
Ga 0.833 0.500 0.504
Ga 0.323 0.537 0.508
P 0.428 0.048 0.844
P 0.364 0.063 0.485
Ru 0.646 0.493 0.185
Ru 0.547 0.470 0.845
Ru 0.980 0.490 0.848
Ru 0.199 0.496 0.175
Ru 0.764 0.007 0.535
Ru 0.079 0.983 0.819
O 0.973 0.988 0.036
O 0.873 0.997 0.320
O 0.204 0.333 0.432
O 0.307 0.679 0.267
O 0.824 0.652 0.259
O 0.664 0.337 0.447
O 0.385 0.005 0.325
O 0.450 0.005 0.028
O 0.893 0.306 0.752
O 0.975 0.655 0.591
O 0.512 0.635 0.597
O 0.347 0.318 0.771
O 0.710 0.985 0.773
O 0.139 0.995 0.583
O 0.542 0.311 0.095
O 0.641 0.645 0.941
O 0.183 0.642 0.917
O 0.017 0.336 0.104
Cr has 6 O at 1.85–2.03 Å; Ga has 5 or 6 O at 1.86–2.14 Å; P has 3 O at 1.55–1.67 Å; Ru has 5 or 6 O at 1.89–2.22 Å; P–Ru contacts of 2.26–2.27 Å; Ru–Ru contacts of 2.54–2.56 Å.
Volume 10.01 Å³/atom. Energy +6.1 meV/atom.
By those neighbours, the Cr polyhedra share edges with one another and form chains; the Ga polyhedra share edges with one another and form chains; no two P share an anion; the Ru polyhedra share corners and edges with one another and form a three-dimensional network. All the bonds between cations and anions together form a three-dimensional network.

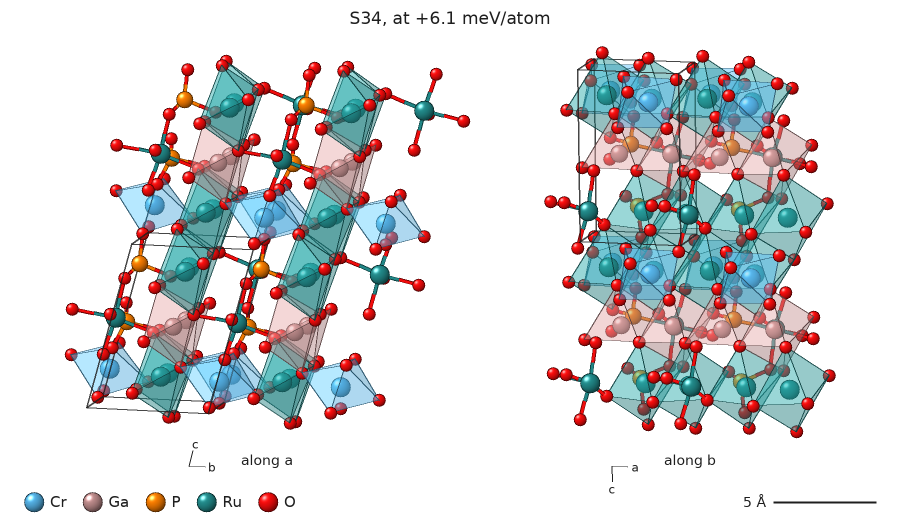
S34, at +6.1 meV/atom, seen along a (left) and along b (right), with its conventional cell outlined. Polyhedra are drawn round Cr, Ga and Ru where four to nine neighbours enclose it.

The lowest state's formation energy from the elements is -1.534 eV per atom. It lies at +186.8 meV/atom against the lowest mixture of the competing phases that were tried. At 0 K in this potential, CrGaPRu3O9 is unstable against decomposition into Cr2O3, GaPO4, RuO2 and Ru. In this potential, at 100, 200, 300, 450, 600, 750 and 900 K CrGaPRu3O9 is unstable, and would split into Cr2O3, GaPO4, Ru and RuO2.
